# Raman spectra of a single crystal: K4TaNbVSbO12, polymorph S14

The nominal charges in K4TaNbVSbO12 are K +1, Ta +5, Nb +5, V +5, Sb +5 and O -2.

The state of this polymorph that was run is S39.

The modes are from r²SCAN+rVV10, and the response to a field from r²SCAN, in our DFT code.

A single crystal shows a mode's Raman tensor entry by entry. With the laser polarised along i and the analyser along j, a line's area goes as the square of the entry ij, summed over a degenerate mode's partners, times (ν₀ − ν)⁴ (n + 1)/ν, as in a powder. So turning the crystal sorts the lines by symmetry. The tensors are those calculated for the Raman spectrum, in the Cartesian axes of the relaxed cell, and are printed in its log.

The largest area is that of the mode at 829 cm⁻¹ (A′) in the geometry zz, where the squared entry is 161.9354 Å⁴/amu. With that as 100, at 532 nm and 300 K, the areas are:

| cm⁻¹ | Symmetry | xx | yy | zz | yz | xz | xy |
| --- | --- | --- | --- | --- | --- | --- | --- |
| 73.5 | A″ | 0.0 | 0.0 | 0.0 | 0.1 | 0.0 | 0.1 |
| 75.4 | A′ | 0.0 | 0.0 | 0.1 | 0.0 | 0.2 | 0.0 |
| 81.5 | A″ | 0.0 | 0.0 | 0.0 | 0.0 | 0.0 | 0.1 |
| 83.5 | A′ | 0.0 | 0.1 | 0.2 | 0.0 | 0.4 | 0.0 |
| 98.2 | A′ | 0.2 | 0.0 | 0.3 | 0.0 | 1.2 | 0.0 |
| 102.6 | A″ | 0.0 | 0.0 | 0.0 | 0.1 | 0.0 | 0.1 |
| 103.2 | A′ | 0.1 | 0.1 | 0.0 | 0.0 | 0.7 | 0.0 |
| 103.5 | A″ | 0.0 | 0.0 | 0.0 | 1.3 | 0.0 | 0.0 |
| 117.9 | A″ | 0.0 | 0.0 | 0.0 | 0.0 | 0.0 | 0.2 |
| 122.6 | A′ | 2.1 | 0.0 | 0.2 | 0.0 | 0.9 | 0.0 |
| 134.5 | A′ | 0.0 | 0.0 | 1.1 | 0.0 | 34.0 | 0.0 |
| 149.3 | A″ | 0.0 | 0.0 | 0.0 | 0.0 | 0.0 | 0.1 |
| 150.9 | A″ | 0.0 | 0.0 | 0.0 | 0.2 | 0.0 | 0.0 |
| 151.7 | A′ | 1.6 | 0.3 | 0.0 | 0.0 | 0.0 | 0.0 |
| 154.3 | A′ | 0.0 | 0.0 | 0.0 | 0.0 | 0.1 | 0.0 |
| 156.6 | A′ | 0.1 | 0.0 | 0.1 | 0.0 | 0.9 | 0.0 |
| 157.9 | A′ | 0.0 | 0.0 | 0.2 | 0.0 | 0.0 | 0.0 |
| 158.8 | A″ | 0.0 | 0.0 | 0.0 | 0.0 | 0.0 | 0.1 |
| 159.9 | A′ | 0.0 | 0.0 | 0.0 | 0.0 | 0.0 | 0.0 |
| 160.7 | A″ | 0.0 | 0.0 | 0.0 | 0.0 | 0.0 | 0.1 |
| 163.3 | A′ | 0.7 | 0.4 | 0.2 | 0.0 | 0.1 | 0.0 |
| 164.7 | A′ | 0.5 | 0.3 | 0.2 | 0.0 | 1.0 | 0.0 |
| 166.3 | A′ | 0.0 | 0.0 | 0.0 | 0.0 | 0.0 | 0.0 |
| 168.0 | A′ | 0.0 | 0.0 | 0.0 | 0.0 | 0.9 | 0.0 |
| 169.9 | A′ | 0.1 | 0.1 | 0.1 | 0.0 | 0.1 | 0.0 |
| 170.5 | A′ | 0.1 | 0.2 | 0.0 | 0.0 | 0.0 | 0.0 |
| 171.6 | A′ | 0.0 | 0.0 | 0.0 | 0.0 | 0.2 | 0.0 |
| 172.3 | A′ | 0.0 | 0.0 | 0.0 | 0.0 | 0.2 | 0.0 |
| 173.5 | A″ | 0.0 | 0.0 | 0.0 | 0.0 | 0.0 | 0.0 |
| 174.0 | A′ | 0.0 | 0.1 | 0.0 | 0.0 | 0.3 | 0.0 |
| 175.7 | A″ | 0.0 | 0.0 | 0.0 | 0.0 | 0.0 | 0.0 |
| 175.8 | A′ | 0.0 | 0.0 | 0.1 | 0.0 | 0.0 | 0.0 |
| 176.1 | A′ | 0.0 | 0.0 | 0.4 | 0.0 | 0.4 | 0.0 |
| 177.8 | A″ | 0.0 | 0.0 | 0.0 | 0.2 | 0.0 | 0.0 |
| 179.4 | A′ | 0.0 | 0.1 | 0.0 | 0.0 | 0.1 | 0.0 |
| 180.2 | A′ | 0.0 | 0.0 | 0.0 | 0.0 | 0.0 | 0.0 |
| 182.2 | A′ | 0.0 | 0.0 | 0.0 | 0.0 | 2.1 | 0.0 |
| 182.9 | A″ | 0.0 | 0.0 | 0.0 | 0.0 | 0.0 | 0.0 |
| 184.4 | A″ | 0.0 | 0.0 | 0.0 | 0.1 | 0.0 | 0.0 |
| 185.3 | A′ | 0.0 | 0.0 | 0.1 | 0.0 | 0.1 | 0.0 |
| 186.4 | A″ | 0.0 | 0.0 | 0.0 | 0.0 | 0.0 | 0.0 |
| 187.6 | A″ | 0.0 | 0.0 | 0.0 | 0.0 | 0.0 | 0.0 |
| 188.2 | A′ | 0.0 | 0.0 | 0.0 | 0.0 | 2.2 | 0.0 |
| 189.6 | A″ | 0.0 | 0.0 | 0.0 | 0.1 | 0.0 | 0.1 |
| 190.4 | A″ | 0.0 | 0.0 | 0.0 | 0.0 | 0.0 | 0.0 |
| 196.9 | A′ | 0.1 | 0.0 | 0.2 | 0.0 | 0.1 | 0.0 |
| 198.4 | A′ | 0.5 | 0.4 | 0.1 | 0.0 | 0.2 | 0.0 |
| 199.2 | A′ | 1.2 | 1.2 | 0.2 | 0.0 | 0.0 | 0.0 |
| 200.6 | A″ | 0.0 | 0.0 | 0.0 | 0.1 | 0.0 | 0.1 |
| 202.3 | A″ | 0.0 | 0.0 | 0.0 | 0.0 | 0.0 | 0.0 |
| 205.1 | A′ | 0.1 | 0.0 | 0.1 | 0.0 | 2.0 | 0.0 |
| 205.5 | A″ | 0.0 | 0.0 | 0.0 | 0.0 | 0.0 | 0.2 |
| 206.5 | A″ | 0.0 | 0.0 | 0.0 | 0.0 | 0.0 | 0.0 |
| 207.4 | A′ | 0.0 | 0.1 | 0.0 | 0.0 | 0.8 | 0.0 |
| 209.2 | A″ | 0.0 | 0.0 | 0.0 | 0.0 | 0.0 | 0.1 |
| 210.0 | A″ | 0.0 | 0.0 | 0.0 | 0.0 | 0.0 | 0.0 |
| 210.3 | A′ | 0.1 | 0.2 | 0.0 | 0.0 | 0.6 | 0.0 |
| 211.2 | A″ | 0.0 | 0.0 | 0.0 | 0.0 | 0.0 | 0.1 |
| 211.2 | A′ | 0.0 | 0.0 | 0.0 | 0.0 | 1.5 | 0.0 |
| 213.3 | A″ | 0.0 | 0.0 | 0.0 | 0.0 | 0.0 | 0.3 |
| 217.6 | A″ | 0.0 | 0.0 | 0.0 | 0.0 | 0.0 | 0.1 |
| 219.2 | A″ | 0.0 | 0.0 | 0.0 | 0.0 | 0.0 | 0.0 |
| 220.1 | A′ | 0.1 | 0.1 | 0.6 | 0.0 | 0.2 | 0.0 |
| 221.2 | A′ | 0.0 | 0.0 | 0.0 | 0.0 | 0.0 | 0.0 |
| 221.3 | A″ | 0.0 | 0.0 | 0.0 | 0.0 | 0.0 | 0.1 |
| 222.0 | A″ | 0.0 | 0.0 | 0.0 | 0.1 | 0.0 | 0.0 |
| 224.7 | A′ | 0.1 | 0.0 | 0.3 | 0.0 | 0.0 | 0.0 |
| 225.3 | A″ | 0.0 | 0.0 | 0.0 | 0.0 | 0.0 | 0.1 |
| 227.9 | A′ | 1.0 | 0.3 | 0.2 | 0.0 | 0.0 | 0.0 |
| 229.3 | A′ | 0.4 | 0.4 | 0.5 | 0.0 | 0.1 | 0.0 |
| 230.4 | A′ | 0.2 | 0.1 | 0.0 | 0.0 | 0.0 | 0.0 |
| 231.3 | A″ | 0.0 | 0.0 | 0.0 | 0.0 | 0.0 | 0.4 |
| 232.9 | A′ | 0.3 | 0.4 | 0.2 | 0.0 | 0.5 | 0.0 |
| 241.6 | A″ | 0.0 | 0.0 | 0.0 | 0.1 | 0.0 | 0.0 |
| 242.8 | A′ | 0.0 | 0.0 | 3.7 | 0.0 | 1.1 | 0.0 |
| 246.7 | A″ | 0.0 | 0.0 | 0.0 | 0.0 | 0.0 | 0.0 |
| 248.5 | A′ | 0.1 | 0.1 | 0.0 | 0.0 | 0.3 | 0.0 |
| 254.7 | A′ | 0.1 | 0.0 | 0.6 | 0.0 | 0.4 | 0.0 |
| 260.3 | A′ | 0.4 | 0.4 | 0.0 | 0.0 | 0.0 | 0.0 |
| 267.8 | A′ | 0.4 | 0.3 | 1.2 | 0.0 | 0.0 | 0.0 |
| 270.6 | A′ | 0.0 | 0.2 | 0.4 | 0.0 | 0.9 | 0.0 |
| 275.4 | A″ | 0.0 | 0.0 | 0.0 | 0.0 | 0.0 | 0.1 |
| 277.8 | A′ | 1.0 | 2.4 | 2.8 | 0.0 | 0.0 | 0.0 |
| 279.7 | A′ | 0.2 | 0.2 | 0.2 | 0.0 | 0.0 | 0.0 |
| 280.7 | A″ | 0.0 | 0.0 | 0.0 | 0.2 | 0.0 | 2.0 |
| 283.2 | A″ | 0.0 | 0.0 | 0.0 | 0.0 | 0.0 | 2.1 |
| 284.5 | A″ | 0.0 | 0.0 | 0.0 | 0.0 | 0.0 | 0.6 |
| 285.6 | A′ | 0.1 | 0.1 | 1.3 | 0.0 | 0.2 | 0.0 |
| 287.2 | A″ | 0.0 | 0.0 | 0.0 | 1.6 | 0.0 | 0.1 |
| 291.9 | A′ | 0.3 | 0.0 | 0.0 | 0.0 | 0.1 | 0.0 |
| 292.8 | A′ | 0.2 | 0.2 | 0.2 | 0.0 | 0.0 | 0.0 |
| 294.2 | A′ | 0.0 | 0.1 | 0.2 | 0.0 | 0.0 | 0.0 |
| 296.0 | A″ | 0.0 | 0.0 | 0.0 | 0.5 | 0.0 | 0.0 |
| 298.7 | A″ | 0.0 | 0.0 | 0.0 | 0.0 | 0.0 | 0.0 |
| 299.3 | A′ | 0.0 | 0.0 | 0.2 | 0.0 | 0.2 | 0.0 |
| 300.9 | A″ | 0.0 | 0.0 | 0.0 | 0.0 | 0.0 | 0.2 |
| 302.2 | A″ | 0.0 | 0.0 | 0.0 | 0.0 | 0.0 | 0.2 |
| 305.0 | A″ | 0.0 | 0.0 | 0.0 | 0.0 | 0.0 | 0.0 |
| 305.8 | A′ | 0.2 | 0.0 | 1.3 | 0.0 | 0.0 | 0.0 |
| 306.3 | A′ | 0.1 | 0.0 | 0.6 | 0.0 | 0.0 | 0.0 |
| 308.0 | A″ | 0.0 | 0.0 | 0.0 | 0.0 | 0.0 | 0.0 |
| 310.8 | A′ | 0.0 | 0.0 | 0.0 | 0.0 | 0.0 | 0.0 |
| 313.6 | A″ | 0.0 | 0.0 | 0.0 | 0.0 | 0.0 | 0.8 |
| 314.1 | A′ | 0.0 | 0.0 | 0.0 | 0.0 | 0.0 | 0.0 |
| 320.6 | A″ | 0.0 | 0.0 | 0.0 | 0.8 | 0.0 | 0.0 |
| 329.9 | A″ | 0.0 | 0.0 | 0.0 | 0.0 | 0.0 | 0.0 |
| 331.1 | A″ | 0.0 | 0.0 | 0.0 | 0.1 | 0.0 | 0.0 |
| 335.5 | A′ | 3.2 | 5.2 | 8.3 | 0.0 | 0.0 | 0.0 |
| 344.9 | A′ | 0.0 | 0.0 | 0.0 | 0.0 | 0.1 | 0.0 |
| 358.2 | A″ | 0.0 | 0.0 | 0.0 | 0.0 | 0.0 | 0.0 |
| 359.2 | A″ | 0.0 | 0.0 | 0.0 | 0.0 | 0.0 | 0.1 |
| 361.3 | A′ | 0.1 | 0.0 | 0.0 | 0.0 | 0.1 | 0.0 |
| 362.2 | A′ | 0.0 | 0.0 | 0.2 | 0.0 | 0.0 | 0.0 |
| 368.7 | A″ | 0.0 | 0.0 | 0.0 | 9.7 | 0.0 | 0.0 |
| 377.3 | A′ | 0.2 | 0.3 | 1.4 | 0.0 | 0.0 | 0.0 |
| 386.3 | A′ | 0.1 | 0.1 | 0.4 | 0.0 | 0.0 | 0.0 |
| 392.2 | A″ | 0.0 | 0.0 | 0.0 | 0.0 | 0.0 | 2.8 |
| 394.8 | A″ | 0.0 | 0.0 | 0.0 | 0.0 | 0.0 | 0.0 |
| 395.4 | A′ | 0.0 | 0.2 | 0.6 | 0.0 | 0.1 | 0.0 |
| 400.0 | A″ | 0.0 | 0.0 | 0.0 | 0.0 | 0.0 | 0.3 |
| 400.9 | A′ | 0.0 | 0.0 | 0.0 | 0.0 | 0.0 | 0.0 |
| 401.3 | A″ | 0.0 | 0.0 | 0.0 | 0.0 | 0.0 | 0.2 |
| 402.5 | A′ | 0.1 | 0.4 | 0.5 | 0.0 | 0.0 | 0.0 |
| 406.3 | A′ | 0.5 | 0.0 | 0.0 | 0.0 | 0.1 | 0.0 |
| 406.5 | A″ | 0.0 | 0.0 | 0.0 | 0.1 | 0.0 | 0.0 |
| 418.0 | A′ | 0.0 | 0.2 | 0.0 | 0.0 | 0.1 | 0.0 |
| 419.0 | A′ | 0.0 | 0.1 | 0.0 | 0.0 | 0.0 | 0.0 |
| 427.8 | A′ | 5.2 | 0.7 | 0.0 | 0.0 | 0.0 | 0.0 |
| 429.5 | A″ | 0.0 | 0.0 | 0.0 | 0.0 | 0.0 | 0.0 |
| 431.0 | A″ | 0.0 | 0.0 | 0.0 | 0.0 | 0.0 | 0.2 |
| 435.2 | A′ | 0.2 | 0.1 | 0.1 | 0.0 | 0.0 | 0.0 |
| 439.8 | A′ | 1.4 | 0.3 | 2.2 | 0.0 | 0.0 | 0.0 |
| 442.5 | A′ | 1.1 | 0.1 | 2.0 | 0.0 | 0.0 | 0.0 |
| 443.5 | A′ | 0.2 | 0.3 | 0.6 | 0.0 | 0.1 | 0.0 |
| 446.5 | A′ | 0.0 | 0.0 | 0.0 | 0.0 | 0.0 | 0.0 |
| 448.4 | A′ | 1.0 | 0.2 | 1.2 | 0.0 | 0.0 | 0.0 |
| 450.1 | A′ | 0.2 | 0.0 | 0.0 | 0.0 | 0.1 | 0.0 |
| 453.6 | A′ | 0.1 | 0.0 | 0.1 | 0.0 | 0.1 | 0.0 |
| 456.3 | A′ | 0.4 | 0.1 | 0.1 | 0.0 | 0.0 | 0.0 |
| 464.9 | A′ | 0.0 | 0.0 | 3.9 | 0.0 | 0.0 | 0.0 |
| 501.2 | A′ | 0.0 | 0.0 | 0.1 | 0.0 | 0.4 | 0.0 |
| 511.3 | A″ | 0.0 | 0.0 | 0.0 | 0.0 | 0.0 | 0.0 |
| 512.1 | A′ | 0.0 | 0.0 | 0.2 | 0.0 | 0.1 | 0.0 |
| 514.4 | A″ | 0.0 | 0.0 | 0.0 | 0.2 | 0.0 | 0.6 |
| 517.1 | A″ | 0.0 | 0.0 | 0.0 | 0.0 | 0.0 | 0.0 |
| 519.4 | A′ | 0.0 | 0.0 | 0.7 | 0.0 | 0.1 | 0.0 |
| 522.8 | A′ | 1.2 | 0.8 | 4.2 | 0.0 | 0.0 | 0.0 |
| 525.8 | A′ | 0.3 | 0.2 | 1.8 | 0.0 | 0.7 | 0.0 |
| 545.7 | A″ | 0.0 | 0.0 | 0.0 | 0.0 | 0.0 | 7.8 |
| 547.5 | A″ | 0.0 | 0.0 | 0.0 | 0.1 | 0.0 | 0.0 |
| 548.8 | A″ | 0.0 | 0.0 | 0.0 | 0.0 | 0.0 | 0.3 |
| 564.0 | A′ | 0.9 | 0.7 | 2.3 | 0.0 | 0.5 | 0.0 |
| 572.9 | A′ | 0.2 | 0.2 | 0.1 | 0.0 | 0.1 | 0.0 |
| 577.7 | A′ | 2.2 | 1.2 | 0.2 | 0.0 | 0.8 | 0.0 |
| 598.5 | A′ | 0.2 | 0.1 | 0.7 | 0.0 | 0.0 | 0.0 |
| 612.4 | A′ | 0.0 | 0.0 | 0.1 | 0.0 | 0.0 | 0.0 |
| 628.2 | A′ | 0.0 | 0.0 | 0.1 | 0.0 | 0.5 | 0.0 |
| 637.6 | A″ | 0.0 | 0.0 | 0.0 | 0.0 | 0.0 | 0.1 |
| 638.2 | A″ | 0.0 | 0.0 | 0.0 | 0.0 | 0.0 | 0.1 |
| 638.5 | A″ | 0.0 | 0.0 | 0.0 | 0.0 | 0.0 | 0.0 |
| 642.1 | A′ | 0.1 | 0.0 | 0.2 | 0.0 | 0.0 | 0.0 |
| 666.3 | A′ | 0.0 | 0.0 | 0.0 | 0.0 | 0.1 | 0.0 |
| 716.6 | A″ | 0.0 | 0.0 | 0.0 | 0.0 | 0.0 | 77.3 |
| 785.0 | A′ | 43.8 | 60.3 | 3.8 | 0.0 | 0.0 | 0.0 |
| 817.7 | A′ | 0.0 | 0.0 | 0.9 | 0.0 | 0.0 | 0.0 |
| 823.2 | A′ | 0.0 | 0.0 | 0.0 | 0.0 | 0.0 | 0.0 |
| 828.5 | A′ | 47.9 | 75.2 | 100.0 | 0.0 | 0.0 | 0.0 |
| 836.3 | A″ | 0.0 | 0.0 | 0.0 | 0.5 | 0.0 | 0.2 |
| 842.6 | A″ | 0.0 | 0.0 | 0.0 | 0.2 | 0.0 | 0.0 |
| 847.9 | A′ | 0.1 | 0.2 | 0.0 | 0.0 | 0.0 | 0.0 |
| 848.6 | A′ | 0.0 | 0.1 | 0.0 | 0.0 | 0.0 | 0.0 |
| 852.8 | A′ | 1.2 | 1.1 | 1.1 | 0.0 | 0.0 | 0.0 |
| 883.6 | A′ | 0.2 | 0.3 | 0.1 | 0.0 | 0.0 | 0.0 |
| 888.4 | A′ | 0.0 | 0.0 | 0.2 | 0.0 | 0.0 | 0.0 |
| 895.2 | A′ | 2.5 | 2.8 | 4.1 | 0.0 | 0.0 | 0.0 |
| 928.4 | A′ | 0.2 | 0.1 | 0.1 | 0.0 | 0.2 | 0.0 |
| 932.5 | A′ | 0.0 | 0.0 | 0.4 | 0.0 | 0.2 | 0.0 |

The polar modes' values are for transverse waves, and a geometry that makes a longitudinal or an oblique wave would shift them.

The Raman tensors are static ones, which hold for a laser well below the crystal's electronic transitions. On its k-mesh, r²SCAN+rVV10 gives a gap of 2.60 eV and a smallest direct gap of 2.61 eV. The r²SCAN run for the field gives a gap of 2.60 eV on its own mesh. The laser's 2.33 eV is 0.27 eV below the smallest calculated gap, where the approach to resonance can already strengthen some lines more than others.

These gaps are only a guide to where absorption starts, since semilocal functionals tend to make gaps too small, a k-mesh can miss the band edges, and excitons are left out. The modes' frequencies and symmetries don't depend on the laser, but the strengths are those of scattering far from resonance, and a spectrum measured with this laser may have different ones.

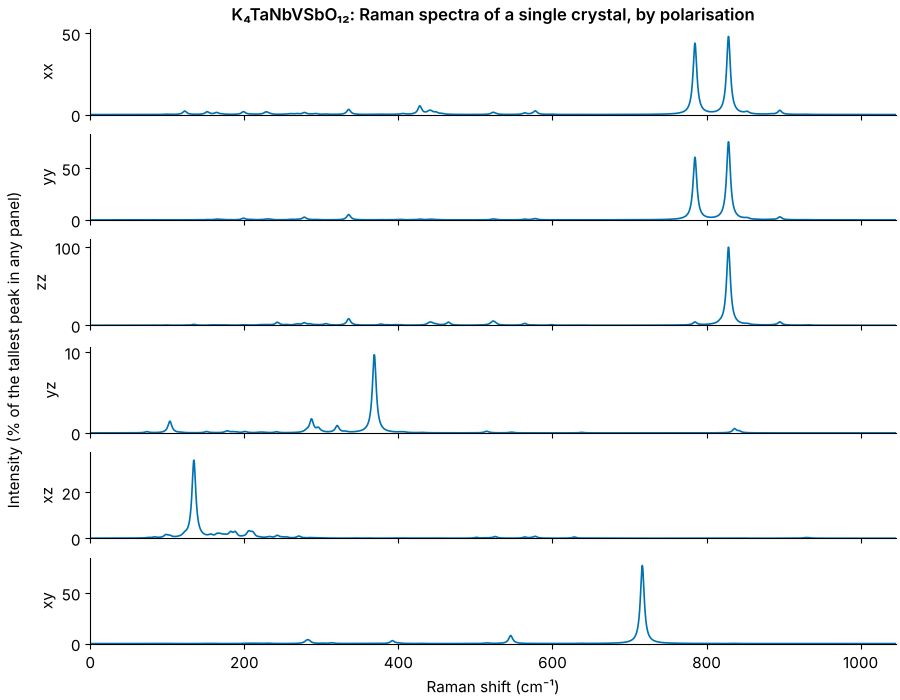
The Raman spectra of a single crystal of polymorph S14 of K4TaNbVSbO12 at 532 nm and 300 K, with resonance left out. Each panel's two letters are the Cartesian axes along which the incoming and the scattered light are polarised, and each has its own scale. Lines are drawn 6 cm⁻¹ wide.
